# Photoelasticity: Mg5Zn4O2F14, polymorph F1

The nominal charges in Mg5Zn4O2F14 are Mg +2, Zn +2, O -2 and F -1.

The state of this polymorph that was run is F1-1.

The modes are from r²SCAN+rVV10, and the response to a field from r²SCAN, in our DFT code.

A strain changes the refractive indices. The photoelastic tensor p is the slope of the inverse of ε∞ against the strain.

The relaxed cell was strained in each of the six ways, in both senses, with the atoms held at their fractional places. The stress in GPa, positive in tension, and the forces in eV/Å are from r²SCAN+rVV10 on a mesh of 9×6×2 k-points. ε∞ is from r²SCAN on a mesh of 6×4×1. Shears are engineering strains, and tensors are listed as xx, yy, zz, yz, xz and xy. Our DFT code returned:

```
strain xx +1%
stress 1.7105 0.7052 0.9777 0.0000 -0.0165 0.0000
ε∞ 2.226811 2.409642 2.342524 0.000000 0.000891 0.000000
O1 -0.01160 0.00000 -0.06911
O2 0.01833 0.00000 -0.06551
F1 -0.03280 0.00000 -0.00337
F2 0.01943 0.00000 -0.00421
F3 0.01018 0.00000 0.00090
F4 -0.00231 0.00000 0.00122
F5 0.00233 0.00000 -0.00144
F6 0.01112 0.00000 0.00124
F7 0.00536 0.00000 -0.01417
F8 0.00070 0.00000 -0.00196
F9 -0.00185 0.00000 -0.00070
F10 -0.01753 0.00000 -0.07155
F11 -0.00707 0.00000 0.06521
F12 -0.00103 0.00000 -0.00104
F13 0.00233 0.00000 0.00079
F14 0.00039 0.00000 0.00413
Mg1 -0.00178 0.00000 -0.00103
Mg2 0.00123 0.00000 -0.00043
Mg3 -0.00447 0.00000 0.00672
Mg4 -0.00026 0.00000 0.00019
Mg5 -0.04566 0.00000 -0.01972
Zn1 0.04053 0.00000 0.00524
Zn2 -0.03700 0.00000 0.07383
Zn3 0.01681 0.00000 0.02067
Zn4 0.03459 0.00000 0.07412

strain xx -1%
stress -1.7853 -0.7208 -1.0286 0.0000 0.0218 0.0000
ε∞ 2.223730 2.413681 2.345575 0.000000 0.000942 0.000000
O1 0.00996 0.00000 0.07862
O2 -0.01559 0.00000 0.07512
F1 0.03783 0.00000 0.00839
F2 -0.02248 0.00000 0.00707
F3 -0.01452 0.00000 -0.00472
F4 0.00002 0.00000 -0.00388
F5 -0.00035 0.00000 0.00356
F6 -0.01425 0.00000 -0.00543
F7 -0.00479 0.00000 0.01377
F8 -0.00290 0.00000 0.00480
F9 -0.00028 0.00000 0.00320
F10 0.01534 0.00000 0.07501
F11 0.01406 0.00000 -0.06819
F12 0.00295 0.00000 0.00416
F13 -0.00051 0.00000 -0.00315
F14 0.00084 0.00000 -0.00665
Mg1 0.00207 0.00000 0.00094
Mg2 -0.00084 0.00000 0.00038
Mg3 0.00407 0.00000 -0.00768
Mg4 0.00075 0.00000 0.00019
Mg5 0.04970 0.00000 0.02159
Zn1 -0.05024 0.00000 -0.00714
Zn2 0.03845 0.00000 -0.08274
Zn3 -0.01141 0.00000 -0.02288
Zn4 -0.03792 0.00000 -0.08432

strain yy +1%
stress 0.7067 2.1955 0.8487 0.0000 0.0126 0.0000
ε∞ 2.223828 2.417757 2.342227 0.000000 0.001031 0.000000
O1 -0.00449 0.00000 0.10139
O2 0.00512 0.00000 0.10237
F1 0.00957 0.00000 0.04159
F2 -0.02062 0.00000 0.03890
F3 -0.00065 0.00000 -0.00927
F4 -0.01860 0.00000 -0.02002
F5 0.01808 0.00000 0.01988
F6 -0.00937 0.00000 -0.02395
F7 0.02759 0.00000 -0.03892
F8 -0.01768 0.00000 0.02105
F9 -0.01779 0.00000 0.01935
F10 -0.02392 0.00000 -0.07182
F11 -0.00653 0.00000 0.06475
F12 0.01522 0.00000 0.02260
F13 0.01772 0.00000 -0.01939
F14 0.01941 0.00000 -0.02299
Mg1 0.00236 0.00000 -0.00098
Mg2 -0.00120 0.00000 0.00132
Mg3 0.00677 0.00000 -0.00022
Mg4 0.00040 0.00000 0.00003
Mg5 -0.01645 0.00000 0.00484
Zn1 -0.01755 0.00000 -0.00542
Zn2 0.04166 0.00000 -0.10809
Zn3 0.03563 0.00000 -0.00565
Zn4 -0.04467 0.00000 -0.11131

strain yy -1%
stress -0.7193 -2.3280 -0.8927 0.0000 -0.0183 0.0000
ε∞ 2.226717 2.405536 2.345889 0.000000 0.000794 0.000000
O1 0.00886 -0.00001 -0.11559
O2 -0.00797 0.00000 -0.11642
F1 -0.01125 0.00000 -0.04494
F2 0.02422 0.00000 -0.04422
F3 0.00253 0.00000 0.01202
F4 0.02160 0.00000 0.02306
F5 -0.02139 0.00000 -0.02349
F6 0.01190 0.00000 0.02579
F7 -0.03372 0.00000 0.04557
F8 0.02106 0.00000 -0.02421
F9 0.02101 0.00000 -0.02250
F10 0.03101 0.00000 0.07578
F11 0.00375 0.00000 -0.06742
F12 -0.01863 0.00000 -0.02536
F13 -0.02126 0.00000 0.02270
F14 -0.02365 0.00000 0.02666
Mg1 -0.00207 0.00000 0.00107
Mg2 0.00161 0.00000 -0.00176
Mg3 -0.00702 0.00000 -0.00110
Mg4 0.00008 0.00000 0.00037
Mg5 0.01645 0.00000 -0.00260
Zn1 0.01653 0.00000 0.00596
Zn2 -0.04739 0.00000 0.12141
Zn3 -0.03467 0.00000 0.00594
Zn4 0.04840 0.00000 0.12329

strain zz +1%
stress 0.9798 0.8556 1.5518 0.0000 0.0115 0.0000
ε∞ 2.221622 2.409494 2.346737 0.000000 0.000920 0.000000
O1 -0.04165 0.00000 0.00410
O2 0.04398 0.00000 0.00791
F1 -0.03578 0.00000 0.01359
F2 0.03417 0.00000 0.00885
F3 0.00250 0.00000 -0.01720
F4 -0.00201 0.00000 -0.01024
F5 0.00151 0.00000 0.01032
F6 -0.00509 0.00000 -0.01701
F7 0.01230 0.00000 -0.01605
F8 -0.00273 0.00000 0.01288
F9 -0.00208 0.00000 0.01049
F10 -0.00431 0.00000 -0.09071
F11 -0.00453 0.00000 0.09925
F12 0.00404 0.00000 0.01499
F13 0.00179 0.00000 -0.01023
F14 -0.00298 0.00000 -0.00956
Mg1 0.00012 0.00000 -0.00358
Mg2 -0.00139 0.00000 0.00204
Mg3 -0.00571 0.00000 0.01070
Mg4 0.00077 0.00000 0.00017
Mg5 0.04275 0.00000 -0.01749
Zn1 -0.01077 0.00000 -0.02367
Zn2 0.01052 0.00000 0.01543
Zn3 -0.02804 0.00000 -0.01319
Zn4 -0.00740 0.00000 0.01823

strain zz -1%
stress -1.0262 -0.8850 -1.5802 0.0000 -0.0142 0.0000
ε∞ 2.228928 2.413854 2.341499 0.000000 0.000906 0.000000
O1 0.04579 0.00001 -0.00521
O2 -0.04626 0.00000 -0.00882
F1 0.03917 0.00000 -0.01025
F2 -0.03621 0.00000 -0.00725
F3 -0.00541 0.00000 0.01513
F4 -0.00019 0.00000 0.00789
F5 0.00037 0.00000 -0.00857
F6 0.00318 0.00000 0.01365
F7 -0.01361 0.00000 0.01652
F8 0.00105 0.00000 -0.01086
F9 0.00028 0.00000 -0.00845
F10 0.00701 0.00000 0.09083
F11 0.00536 0.00001 -0.09936
F12 -0.00274 0.00000 -0.01266
F13 -0.00021 0.00000 0.00831
F14 0.00399 0.00000 0.00806
Mg1 0.00034 0.00000 0.00375
Mg2 0.00157 0.00000 -0.00256
Mg3 0.00601 0.00000 -0.01234
Mg4 -0.00031 0.00000 0.00024
Mg5 -0.04562 0.00000 0.02168
Zn1 0.00950 0.00000 0.02672
Zn2 -0.01449 0.00000 -0.01792
Zn3 0.03229 0.00000 0.01427
Zn4 0.00914 0.00000 -0.02278

strain yz +2%
stress -0.0176 -0.0615 -0.0431 1.4813 -0.0025 0.0293
ε∞ 2.225253 2.411546 2.343784 0.008843 0.000965 0.000396
O1 0.00273 0.21172 -0.01001
O2 -0.00188 0.21369 -0.00971
F1 -0.00034 0.06347 -0.00359
F2 0.00096 0.06472 -0.00443
F3 0.00074 -0.06821 0.00184
F4 0.00188 -0.04802 0.00253
F5 -0.00203 0.04847 -0.00283
F6 0.00181 -0.05242 0.00212
F7 -0.00264 -0.04249 0.00336
F8 0.00209 0.05114 -0.00267
F9 0.00198 0.04626 -0.00256
F10 0.00166 -0.10626 0.00376
F11 0.00014 0.12142 -0.00434
F12 -0.00210 0.04939 -0.00254
F13 -0.00212 -0.04662 0.00263
F14 -0.00241 -0.05372 0.00302
Mg1 0.00007 -0.00344 0.00005
Mg2 0.00029 0.00512 -0.00022
Mg3 -0.00031 0.01198 -0.00046
Mg4 0.00023 -0.00039 0.00020
Mg5 -0.00068 -0.00455 0.00006
Zn1 -0.00144 0.00698 0.00156
Zn2 -0.00435 -0.23149 0.01044
Zn3 0.00235 0.00045 0.00216
Zn4 0.00339 -0.23719 0.00965

strain yz -2%
stress -0.0176 -0.0614 -0.0431 -1.4812 -0.0025 -0.0293
ε∞ 2.225288 2.411585 2.343841 -0.008911 0.000912 0.000210
O1 0.00273 -0.21171 -0.01001
O2 -0.00188 -0.21368 -0.00971
F1 -0.00033 -0.06348 -0.00359
F2 0.00096 -0.06472 -0.00443
F3 0.00074 0.06821 0.00184
F4 0.00189 0.04801 0.00254
F5 -0.00204 -0.04846 -0.00283
F6 0.00181 0.05241 0.00212
F7 -0.00264 0.04249 0.00335
F8 0.00208 -0.05114 -0.00267
F9 0.00197 -0.04626 -0.00256
F10 0.00166 0.10627 0.00375
F11 0.00014 -0.12141 -0.00434
F12 -0.00211 -0.04938 -0.00254
F13 -0.00212 0.04661 0.00263
F14 -0.00240 0.05372 0.00302
Mg1 0.00007 0.00344 0.00005
Mg2 0.00029 -0.00512 -0.00022
Mg3 -0.00031 -0.01198 -0.00046
Mg4 0.00023 0.00038 0.00020
Mg5 -0.00068 0.00455 0.00006
Zn1 -0.00144 -0.00698 0.00156
Zn2 -0.00435 0.23149 0.01044
Zn3 0.00235 -0.00046 0.00216
Zn4 0.00338 0.23719 0.00965

strain xz +2%
stress -0.0959 0.0137 -0.0366 0.0000 1.9528 0.0000
ε∞ 2.225655 2.411688 2.344305 0.000000 0.008319 0.000000
O1 -0.19014 0.00000 -0.07927
O2 -0.19100 0.00000 0.09507
F1 -0.07537 0.00000 -0.06422
F2 -0.07921 0.00000 0.08548
F3 0.01490 0.00001 -0.01411
F4 0.01960 0.00001 0.00793
F5 -0.00639 -0.00001 -0.00541
F6 0.01967 0.00000 -0.00502
F7 0.04151 0.00000 -0.02170
F8 -0.01465 0.00000 0.00931
F9 -0.00925 0.00000 0.01141
F10 -0.09536 0.00000 0.02032
F11 0.12508 0.00000 0.00065
F12 -0.00205 -0.00001 -0.00192
F13 0.02394 0.00000 -0.01301
F14 0.02766 0.00000 -0.01680
Mg1 -0.01490 0.00000 -0.00203
Mg2 -0.01556 0.00000 -0.00899
Mg3 -0.01507 0.00000 -0.00629
Mg4 -0.01367 0.00000 0.00116
Mg5 -0.05869 0.00000 0.12247
Zn1 0.01338 0.00000 -0.00692
Zn2 0.21941 0.00000 0.01125
Zn3 0.05982 0.00000 -0.09151
Zn4 0.21633 0.00000 -0.02781

strain xz -2%
stress -0.0195 -0.0479 -0.0881 0.0000 -1.9522 0.0000
ε∞ 2.225126 2.411840 2.343928 0.000000 -0.006492 0.000000
O1 0.19901 0.00001 0.09574
O2 0.18331 0.00000 -0.07928
F1 0.08493 0.00000 0.07546
F2 0.07132 0.00000 -0.07595
F3 -0.02197 0.00000 0.00862
F4 -0.02588 0.00000 -0.01413
F5 0.01242 0.00000 0.01071
F6 -0.02576 0.00000 -0.00172
F7 -0.03737 0.00000 0.01698
F8 0.00854 0.00000 -0.00355
F9 0.00301 0.00000 -0.00561
F10 0.09486 0.00000 -0.01390
F11 -0.12308 0.00000 -0.00832
F12 0.00812 0.00000 0.00816
F13 -0.01818 0.00000 0.00722
F14 -0.02229 0.00000 0.01008
Mg1 0.01538 0.00000 0.00266
Mg2 0.01653 0.00000 0.00843
Mg3 0.01602 0.00000 0.00360
Mg4 0.01419 0.00000 -0.00052
Mg5 0.05411 0.00000 -0.11225
Zn1 -0.01385 0.00000 0.01282
Zn2 -0.22072 0.00000 -0.03630
Zn3 -0.05434 0.00000 0.09028
Zn4 -0.21832 0.00000 0.00080

strain xy +2%
stress -0.0213 -0.0206 -0.0134 0.0293 -0.0033 1.0908
ε∞ 2.225331 2.411947 2.344050 0.000081 0.000905 0.007740
O1 -0.00087 -0.03860 -0.00070
O2 0.00185 0.03847 -0.00052
F1 -0.00111 0.02444 -0.00013
F2 0.00313 -0.05008 -0.00128
F3 0.00073 -0.04688 0.00101
F4 0.00204 -0.04372 0.00150
F5 -0.00216 0.04361 -0.00177
F6 0.00093 -0.02340 0.00110
F7 -0.00254 0.02584 0.00281
F8 0.00208 -0.04293 -0.00151
F9 0.00223 -0.04282 -0.00166
F10 0.00400 -0.01873 0.00198
F11 -0.00232 0.04208 -0.00158
F12 -0.00205 0.03829 -0.00143
F13 -0.00235 0.04339 0.00171
F14 -0.00273 0.04904 0.00183
Mg1 0.00021 0.00265 -0.00003
Mg2 0.00002 -0.00351 -0.00009
Mg3 0.00007 0.00373 -0.00042
Mg4 0.00021 -0.00018 0.00020
Mg5 0.00170 -0.02760 0.00136
Zn1 0.00036 -0.01504 -0.00079
Zn2 -0.00157 0.05063 0.00054
Zn3 -0.00241 0.04411 -0.00197
Zn4 0.00056 -0.05279 -0.00015

strain xy -2%
stress -0.0214 -0.0206 -0.0134 -0.0293 -0.0033 -1.0908
ε∞ 2.225268 2.411781 2.344050 -0.000082 0.000905 -0.007188
O1 -0.00087 0.03861 -0.00070
O2 0.00185 -0.03846 -0.00052
F1 -0.00111 -0.02444 -0.00012
F2 0.00313 0.05008 -0.00128
F3 0.00072 0.04688 0.00101
F4 0.00204 0.04372 0.00150
F5 -0.00216 -0.04361 -0.00177
F6 0.00094 0.02340 0.00110
F7 -0.00254 -0.02584 0.00281
F8 0.00208 0.04294 -0.00151
F9 0.00223 0.04282 -0.00166
F10 0.00401 0.01873 0.00198
F11 -0.00232 -0.04208 -0.00158
F12 -0.00205 -0.03829 -0.00143
F13 -0.00235 -0.04339 0.00170
F14 -0.00273 -0.04904 0.00183
Mg1 0.00021 -0.00264 -0.00003
Mg2 0.00002 0.00351 -0.00009
Mg3 0.00007 -0.00373 -0.00042
Mg4 0.00021 0.00018 0.00020
Mg5 0.00170 0.02760 0.00136
Zn1 0.00036 0.01503 -0.00079
Zn2 -0.00157 -0.05063 0.00054
Zn3 -0.00242 -0.04411 -0.00197
Zn4 0.00055 0.05278 -0.00015
```

For the strain xx, ε∞ xx has the slope (2.226811 − 2.223730)/0.02 = 0.1540. The slope of the inverse is −ε∞⁻¹ (slope) ε∞⁻¹. Here and for the indices, ε∞ is the unstrained one of the permittivity's run, from a mesh of 6×4×1, whose xx, yy, zz, yz, xz and xy are 2.2266, 2.4204, 2.3477, 0.0000, 0.0009, 0.0000. With the light's pairs xx, yy, zz, yz, xz and xy as rows and the strains as columns, and averaged over the symmetry, p with the atoms held is:

```
-0.031   0.029   0.074   0.000  -0.003   0.000
 0.034  -0.104   0.037   0.000   0.001   0.000
 0.028   0.033  -0.048   0.000  -0.002   0.000
 0.000   0.000   0.000  -0.078   0.000  -0.001
 0.000  -0.002   0.000   0.000  -0.071   0.000
 0.000   0.000   0.000  -0.001   0.000  -0.069
```

The strain's forces shift the atoms by the inverse of the force constants times those forces, and the Raman tensors turn the shifts into a further change of ε∞, 4π/V times their product. That adds:

```
 0.042   0.042   0.051   0.000   0.004   0.000
 0.019   0.044   0.033   0.000   0.009   0.000
 0.043   0.043   0.056   0.000   0.001   0.000
 0.000   0.000   0.000   0.003   0.000   0.002
 0.000   0.002   0.000   0.000   0.006   0.000
 0.000   0.000   0.000  -0.002   0.000  -0.004
```

So the whole tensor is:

```
 0.011   0.071   0.125   0.000   0.001   0.000
 0.054  -0.060   0.070   0.000   0.010   0.000
 0.070   0.076   0.009   0.000  -0.001   0.000
 0.000   0.000   0.000  -0.075   0.000   0.002
 0.001  -0.001  -0.001   0.000  -0.065   0.000
 0.000   0.000   0.000  -0.003   0.000  -0.073
```

The strain yy was repeated from a mesh of 9×6×2, which returned these values of ε∞ for its two senses:

```
2.224280 2.424477 2.344523 0.000000 0.001005 0.000000
2.227155 2.412584 2.348141 0.000000 0.000768 0.000000
```

Its largest entry is p₁₃ = 0.125. The entries with the atoms held miss the crystal's symmetry by up to 0.0007, the tests of the frequencies move the ions' part by up to 0.0003, and an error of 2% in every Raman tensor, half of the largest change that the finer mesh made in a tensor's square, by up to 0.0012. That repeat moves its column by up to 0.0028. In quadrature, and rounded up, that is ±0.004. The cutoff and the size of the strains weren't tested.

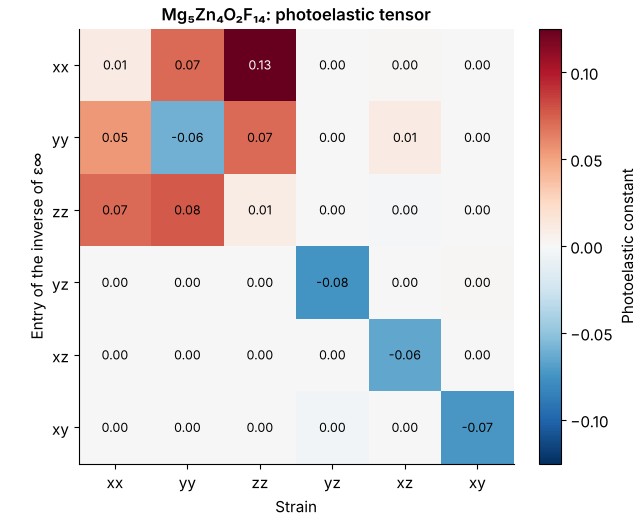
The photoelastic constants of polymorph F1 of Mg5Zn4O2F14, with the atoms free: the change of each entry of the inverse of ε∞ for each strain.

The same stresses and forces give the elastic constants in GPa, with the atoms free:

```
154.1   73.6   87.4    0.0   -2.3    0.0
 73.6  193.1   70.5    0.0   -1.3    0.0
 87.4   70.5  125.4    0.0    0.5    0.0
  0.0    0.0    0.0   41.3    0.0    0.3
 -2.3   -1.3    0.5    0.0   41.8    0.0
  0.0    0.0    0.0    0.3    0.0   39.5
```

Their inverse gives the strains for a pressure of 1 GPa as -0.2613, -0.2439, -0.4782, 0.0000, -0.0169, 0.0000%. Through p, ε∞ then changes by 0.00396, 0.00195 and 0.00227 along x, y and z, and over 2n that is 0.00133, 0.00063 and 0.00074 in the index for each GPa.

Sound bends light in proportion to n⁶p²/ρv³. The density ρ is 4046 kg/m³, and the speed v of a compression along each axis, taken as √(C/ρ) with that axis's own constant, is 6173, 6909 and 5567 m/s. With the light's polarisation as rows and the sound's direction as columns, the figures in 10⁻¹⁵ s³/kg are:

```
0.00  0.04  0.25
0.04  0.04  0.10
0.07  0.06  0.00
```

That leaves out the coupling to shear waves along an axis of low symmetry.

The error bars are numerical, and rounded up. They leave out the functional's own error, which is usually the larger, and all effects of temperature.

These are this log's own runs. The modes and the unstrained crystal's tensors are from those of the earlier logs, whose wall times name their builds.

```
Our DFT code, r²SCAN+rVV10, the stress and forces of a strained cell: 25 atoms (Cm at rest), 9×6×2 k-points, 500 eV, 13 s (median of 12 runs) on one NVIDIA H100 GPU
Our DFT code, r²SCAN, ε∞ of a strained cell: 25 atoms (Cm at rest), 6×4×1 k-points, 500 eV, 24 s (median of 12 runs) on one NVIDIA H100 GPU
Our DFT code, r²SCAN, ε∞ of a strained cell, from a finer mesh: 25 atoms (Cm at rest), 9×6×2 k-points, 500 eV, 69 s (median of 2 runs) on one NVIDIA H100 GPU
```
